# The statistical mechanics of Cr2Se2O7

The nominal charges in Cr2Se2O7 are Cr +3, Se +4 and O -2. This works out the orderings within each of its polymorphs, which polymorph is lowest at each temperature, and whether it would split into other compounds. These energies come from a learned interatomic potential, not from DFT, and are for static structures at zero pressure. Heights are in meV per atom above the lowest state that the search found. A structure is given by its space group, its conventional cell in Å and degrees, and one atom of each site, with its Wyckoff position and fractional coordinates. Wave vectors and meshes refer to the primitive cell that was calculated, which isn't always the one printed. An atom's neighbours are those within 1.2 times the distance of its nearest, with each distance scaled by the two atoms' covalent radii, and any within the sum of those radii.

## Exchanges

The energy in eV to exchange two atoms and relax, from the cheapest to the dearest exchange tried:
In S1, in a cell of 44 atoms: Cr with Se, 2.98 to 4.71.
In S2, in a cell of 44 atoms: Cr with Se, 2.06 to 4.56.
In S3, in a cell of 44 atoms: Cr with Se, 2.04 to 4.40.
In S4, in a cell of 44 atoms: Cr with Se, 3.04 to 4.24.
In S5, in a cell of 44 atoms: Cr with Se, 2.55 to 5.66.
In S6, in a cell of 44 atoms: Cr with Se, 2.16 to 4.25.
In S7, in a cell of 44 atoms: Cr with Se, 3.74 to 4.77.
In S8, in a cell of 44 atoms: Cr with Se, 1.85 to 4.68.
In S9, in a cell of 44 atoms: Cr with Se, 1.77 to 5.21.
In S10, in a cell of 44 atoms: Cr with Se, 2.42 to 4.69.
In S11, in a cell of 44 atoms: Cr with Se, 2.04 to 4.17.
In S12, in a cell of 44 atoms: Cr with Se, 2.17 to 4.44.

## Competing phases

68 phases of these elements were relaxed in the same potential. They are known or predicted structures, some with an element swapped. The lowest mixture of them with the composition Cr2Se2O7, by shares of the atoms, with formation energies in eV per atom:
0.1515 of Cr2O3 (R-3c), -2.2819
0.8485 of Cr2Se3O9 (P63/m), -1.3660
The mixture's formation energy is -1.5047 and that of the lowest state of Cr2Se2O7 is -1.4848 eV per atom, so the crystal lies 19.9 meV/atom above the mixture at 0 K, without zero-point energy. At 0 K in this potential, Cr2Se2O7 is unstable against decomposition into Cr2O3 and Cr2Se3O9. A competing phase that the list lacks would raise that height.

Other phases, with the space group that each started in, its formation energy in eV per atom and its height in meV per atom above that mixture's plane, which isn't unique, as the mixture has fewer phases than elements:
CrO2 (P-421m) -1.962, 0
Cr2Se4O11 (P21) -1.268, +8
Cr7O13 (P-1) -2.028, +14
Cr6O11 (P-1) -2.040, +16
Cr5O9 (P-1) -2.057, +19
Cr4O7 (P-1) -2.086, +21
Cr3O5 (C2/c) -2.140, +22
Cr2SeO6 (P42/mnm) -1.559, +34
CrSe2O6 (P21/c) -1.183, +43
Cr2O3 (Pbcn) -2.238, +44
Cr5O12 (Pbcn) -1.727, +47
Cr6O11 (P63/mmc) -2.005, +51
Cr2O3 (Ia-3) -2.227, +55
Cr2O5 (Pmmn) -1.669, +64
Cr8O21 (P-1) -1.620, +66
Cr2O3 (R-3) -2.212, +70
Cr2O5 (Cmcm) -1.647, +86
CrO2 (Pnma) -1.866, +96
CrSeO4 (P21/c) -1.313, +97
Cr3O8 (Pnnm) -1.572, +98
SeO2 (P42/mbc) -0.757, +100
SeO2 (Pbam) -0.757, +100
CrO3 (Ama2) -1.461, +100
SeO2 (Pmc21) -0.752, +105
CrO3 (C2/c) -1.456, +105
SeO2 (Pmc21) -0.751, +106
Cr3O8 (C2/m) -1.558, +112
Cr2O5 (P-1) -1.615, +118
CrO3 (P-1) -1.417, +145
Cr3O8 (C2/m) -1.517, +154
Se2O5 (P21/c) -0.585, +201
Cr3O4 (I41/amd) -2.083, +336
O2 (C2/m) 0.000, +360
O2 (P41212) 0.003, +363
CrSeO2 (R-3m) -1.344, +590
CrSeO (C2/m) -1.279, +1179
Se (P3221) 0.000, +1851
Se (P3121) 0.000, +1851
Se (P21/c) 0.020, +1870
Se (P21/c) 0.020, +1870
CrSe3 (P21/c) -0.442, +2237
Cr3Se8 (R-3) -0.473, +2281
CrSe2 (P63/mmc) -0.538, +2417
CrSe2 (P-3m1) -0.520, +2436
CrSe2 (P-6m2) -0.513, +2442
CrSe2 (P-3m1) -0.501, +2454
Cr5Se8 (C2/m) -0.665, +2460
Cr5Se8 (P-1) -0.655, +2470
Cr5Se8 (P-3m1) -0.646, +2479
Cr2Se3 (R-3) -0.697, +2479
Cr2Se3 (P-31c) -0.696, +2480
Cr2Se3 (P-1) -0.692, +2484
Cr3Se4 (C2/m) -0.689, +2582
Cr3Se4 (P-3m1) -0.624, +2647
Cr5Se6 (P-31c) -0.645, +2712
Cr7Se8 (C2/m) -0.624, +2773
CrSe (P63/mmc) -0.551, +2957
CrSe (Fm-3m) -0.540, +2967
Cr (Im-3m) 0.000, +5164
Cr (Pm-3n) 0.131, +5296
Cr (Cmcm) 0.366, +5531

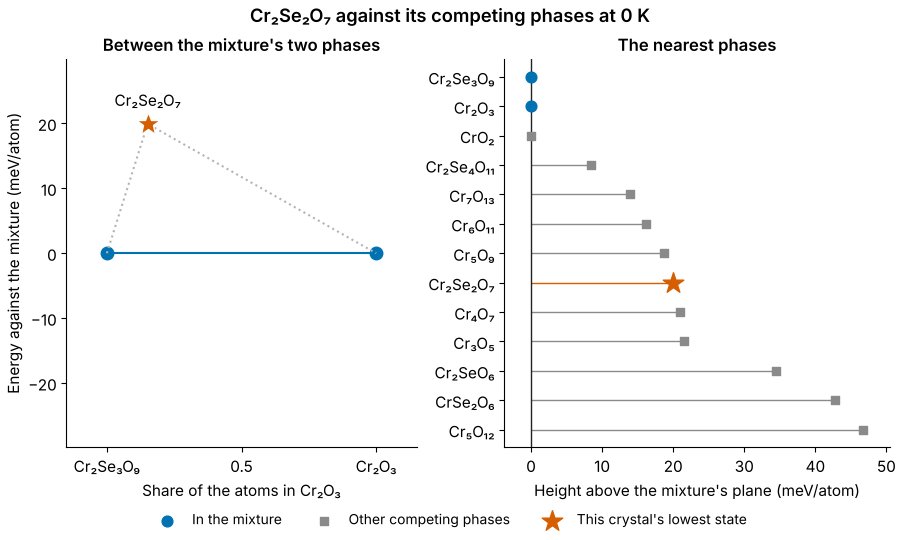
At 0 K the lowest state of Cr2Se2O7 lies 19.9 meV/atom above the lowest mixture of the competing phases that were tried, which by shares of the atoms is 85% Cr2Se3O9 and 15% Cr2O3. On the right, the lowest form of each nearby phase is set against a plane through the mixture's energies. With fewer phases than elements that plane isn't unique, so the other phases' heights depend on its choice.

## The polymorphs against temperature

A polymorph is one ordered structure, or one framework with all its orderings, and states of nearly the same structure count as one. Its free energy is its static energy, with the free energy of its own orderings if it has any, plus harmonic vibrations, which for a framework are interpolated between those of up to three orderings. The symmetry copies of a framework's lowest ordering don't count as entropy in it. Polymorphs don't mix: at each temperature the crystal takes the one of lowest free energy. The harmonic estimate flatters floppy frameworks, above all when hot, and knows nothing of melting. Orderings are worked out for only a few frameworks at most, so any other polymorph has no entropy of mixing, and its free energy is an upper bound.

The polymorphs in order of free energy at 300 K, with the space group (at a tolerance of its own, so it can differ from the other tables') and the volume in Å³/atom of the lowest state, and the energy in meV per atom above the products: static, and then the free energy at 100, 300, 600 and 900 K:
S1, P-1, 12.44: +19.9; +20.0, +20.8, +22.0, +85.1
S2, P1, 12.45: +26.6; +26.3, +26.7, +27.4, +89.8
S3, P-1, 12.61: +29.2; +29.2, +29.6, +30.5, +93.2
S5, P21/m, 12.33: +31.6; +30.9, +30.9, +30.9, +92.6
S7, C2, 12.78: +36.1; +33.8, +31.6, +27.8, +85.8 (soft modes, so its free energy is rough)
S4, P-1, 12.02: +30.8; +30.9, +32.2, +34.3, +98.1
S6, P1, 12.45: +34.6; +34.4, +35.1, +36.1, +98.9
S12, P1, 12.71: +39.7; +37.4, +35.9, +33.0, +91.9
S9, Pm, 12.36: +37.6; +36.9, +36.9, +36.8, +98.5
S8, P1, 13.01: +37.3; +37.5, +37.9, +38.7, +101.4
S10, P-1, 12.25: +38.4; +37.7, +38.1, +38.5, +100.8
S13, C2/m, 12.21: +40.5; +39.9, +40.0, +40.4, +102.6
S11, P1, 13.05: +39.5; +39.7, +40.4, +41.5, +104.5
S24, P-1, 12.69: +46.9; +44.8, +43.3, +40.6, +99.6
S25, P-1, 12.44: +47.4; +44.9, +43.4, +40.6, +99.5
S30, P1, 12.72: +49.3; +46.4, +44.2, +40.3, +98.1 (soft modes, so its free energy is rough)
S31, P-1, 11.77: +51.7; +51.0, +51.8, +52.9, +115.8

Would Cr2Se2O7 split into other compounds? At each temperature in K, its lowest polymorph, that polymorph's free energy in meV per atom above the products', so that it splits where this is positive, and the reaction:
0 (static): S1, +19.9; 3 Cr2Se2O7 → Cr2O3 + 2 Cr2Se3O9
100: S1, +20.0; 3 Cr2Se2O7 → Cr2O3 + 2 Cr2Se3O9
200: S1, +20.4; 3 Cr2Se2O7 → Cr2O3 + 2 Cr2Se3O9
300: S1, +20.8; 3 Cr2Se2O7 → Cr2O3 + 2 Cr2Se3O9
450: S1, +21.4; 3 Cr2Se2O7 → Cr2O3 + 2 Cr2Se3O9
600: S1, +22.0; 3 Cr2Se2O7 → Cr2O3 + 2 Cr2Se3O9
750: S1, +32.7; Cr2Se2O7 → Cr2O3 + 2 SeO2 (gas)
900: S1, +85.1; Cr2Se2O7 → Cr2O3 + 2 SeO2 (gas)

In this potential, at 100, 200, 300, 450 and 600 K Cr2Se2O7 is unstable, and would split into Cr2O3 and Cr2Se3O9; at 750 and 900 K it is unstable, and would split into Cr2O3 and SeO2 gas. The products are the lowest mixture of the competing phases at each temperature, as ordered harmonic solids or ideal gases at 1 bar. There are no liquids, so a temperature at which a gas appears is rough. They form no solid solutions, which flatters a hot crystal. Nothing here says how fast it would split. Among the products at 0 K, Cr2Se3O9 came from a known structure with an element swapped.

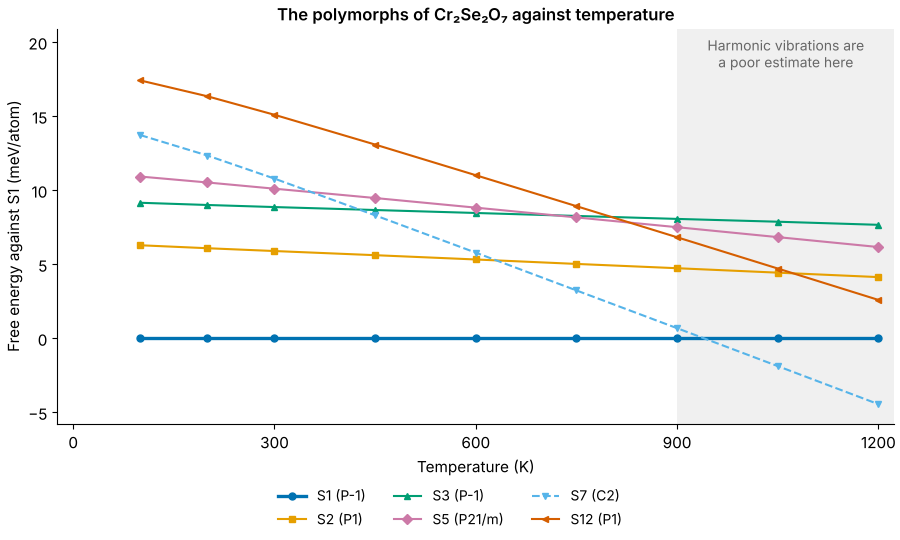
The free energies of the 6 polymorphs that come nearest to the lowest at some temperature up to 900 K, each with harmonic vibrations and any orderings of its own. The lowest is S1 from 100 to 900 K. The next is S2 at 300 K, 5.9 meV/atom higher, and S7 at 900 K, 0.7 meV/atom higher. Dashed lines are rough: S7 owes much to soft modes, where the harmonic estimate is poor.

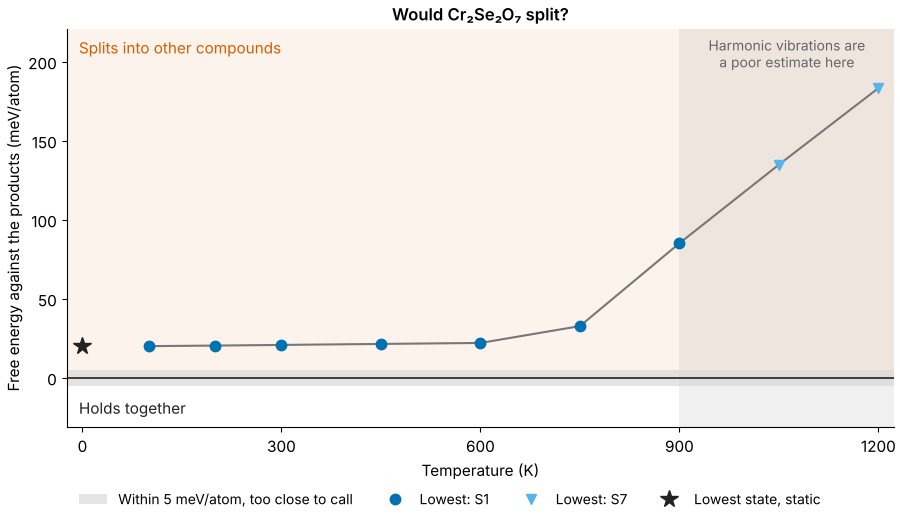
The free energy of the lowest polymorph against the lowest products at each temperature, in the learned potential with harmonic vibrations on both sides. It lies at +20.8 meV/atom at 300 K and +85.1 at 900 K. The products are Cr2O3 and Cr2Se3O9 at 300 K, and Cr2O3 and SeO2 gas at 900 K. They form no solid solutions, and nothing is allowed to melt.
